# Polymorphs under pressure: Ca2Sn5I2O6, polymorph S1

DFT here is VASP in r²SCAN+rVV10.

The nominal charges in Ca2Sn5I2O6 are Ca +2, Sn +2, I -1 and O -2.

## The polymorphs of Ca2Sn5I2O6 under pressure

Pressure favours the denser polymorph, since its free energy rises at a rate equal to its volume. All are counted from S1, which has the lowest free energy at 300 K among those calculated in DFT, though it need not have the lowest static energy. To first order, one that lies ΔF above it and differs in volume by ΔV overtakes it at P = −ΔF/ΔV, where one GPa times one Å³ is 6.2415 meV. The static energy ΔE gives a second estimate, without vibrations or the orderings' entropy.

No new runs are needed for this. A static energy is that of the polymorph's lowest state, as it was relaxed for the ranking in r²SCAN+rVV10, with no spin–orbit coupling, and a volume is the mean over its states by their shares at 300 K. The free energies are those of the polymorphs' ranking, which adds the learned potential's harmonic vibrations and the orderings' entropy to DFT's energies. A relaxation settles a volume only roughly, so a ΔV within a chosen 0.5%, here 0.118 Å³/atom, is taken to leave the crossing unresolved.

| polymorph | volume (Å³/atom) | ΔV (Å³/atom) | ΔF at 300 K (meV/atom) | static ΔE (meV/atom) | crossing at 300 K (GPa) | static crossing (GPa) |
| --- | --- | --- | --- | --- | --- | --- |
| S1 | 23.556 | 0.000 | 0.00 | 0.00 | — | — |
| S2 | 24.120 | +0.564 | +2.39 | +3.25 | none | none |
| S3 | 23.631 | +0.075 | +3.25 | +4.55 | unresolved | unresolved |
| S5 | 21.442 | -2.114 | +5.95 | +5.79 | 0.45 | 0.44 |
| S7 | 21.489 | -2.067 | +6.22 | +6.80 | 0.48 | 0.53 |
| S10 | 21.520 | -2.036 | +7.14 | +9.08 | 0.56 | 0.71 |
| F2 | 22.389 | -1.167 | +8.59 | +10.00 | 1.18 | 1.37 |
| F1 | 21.201 | -2.355 | +9.86 | +9.16 | 0.67 | 0.62 |
| S36 | 19.969 | -3.587 | +11.06 | +4.28 | 0.49 | 0.19 |
| S25 | 22.820 | -0.736 | +13.87 | +16.98 | above 2.7 | above 2.7 |
| S173 | 25.153 | +1.597 | +27.01 | +30.68 | none | none |
| S233 | 21.252 | -2.304 | +33.34 | +32.97 | 2.32 | 2.29 |

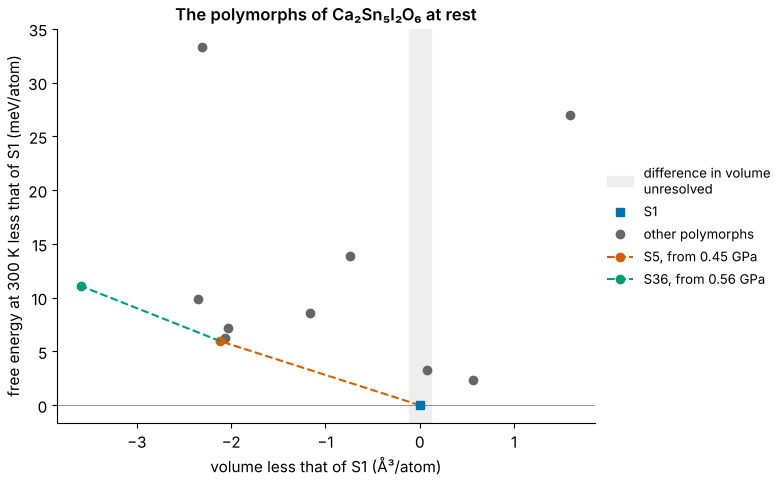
Each polymorph's free energy at 300 K against its static volume, both counted from those of S1. Pressure favours the points to the left. A dashed line leads to each polymorph that takes over, and its steepness is proportional to the pressure at which it does.

First order neglects that two polymorphs may compress differently, so it holds only at a pressure that is small beside the bulk modulus. That of S1 is 13.5 GPa, and the order is followed to a fifth of it, 2.7 GPa. At 300 K, S5 takes over from S1 at 5.95/(2.114 × 6.2415) = 0.45 GPa. Moving their difference in volume by 0.118 either way makes that 0.43 to 0.48 GPa, and each meV per atom of error in their free energies moves it by 0.08 GPa. At 300 K, S36 takes over from S5 at 5.11/(1.473 × 6.2415) = 0.56 GPa. Moving their difference in volume by 0.118 either way makes that 0.51 to 0.60 GPa, and each meV per atom of error in their free energies moves it by 0.11 GPa.

### How far to trust it

The thermal terms are the learned potential's and harmonic, which is poor for a polymorph with soft modes, and nothing here measures their error. The volumes are static ones at rest, so thermal expansion is left out. Only polymorphs that were calculated in DFT are compared, so a denser one that is high at rest would be missed, and so would decomposition into other compounds.
